# The statistical mechanics of KRbTlV3Cl9

The nominal charges in KRbTlV3Cl9 are K +1, Rb +1, Tl +1, V +2 and Cl -1. This works out the orderings within each of its polymorphs, which polymorph is lowest at each temperature, and whether it would split into other compounds. These energies come from a learned interatomic potential, not from DFT, and are for static structures at zero pressure. Heights are in meV per atom above the lowest state that the search found. A structure is given by its space group, its conventional cell in Å and degrees, and one atom of each site, with its Wyckoff position and fractional coordinates. Wave vectors and meshes refer to the primitive cell that was calculated, which isn't always the one printed. An atom's neighbours are those within 1.2 times the distance of its nearest, with each distance scaled by the two atoms' covalent radii, and any within the sum of those radii.

## Exchanges

The energy in eV to exchange two atoms and relax, from the cheapest to the dearest exchange tried:
In S1, in a cell of 60 atoms: K with V, 2.50 to 3.48; K with Rb, 0.03 to 0.04; K with Tl, 0.01 to 0.02; V with Rb, 2.37 to 3.94; V with Tl, 2.10 to 3.90; Rb with Tl, 0.00 to 0.01.
In S32, in a cell of 60 atoms: K with V, 1.66 to 3.92; K with Rb, 0.05 to 0.06; K with Tl, 0.02 to 0.03; V with Rb, 3.18 to 5.32; V with Tl, 1.44 to 4.64; Rb with Tl, 0.01.
In S533, in a cell of 60 atoms: K with V, 2.54 to 3.08; K with Rb, 0.03 to 0.04; K with Tl, 0.01 to 0.03; V with Rb, 2.97 to 3.22; V with Tl, 2.61 to 3.54; Rb with Tl, 0.00.
In S1806, in a cell of 60 atoms: K with V, 2.05 to 2.70; K with Rb, -0.37 to 0.04; K with Tl, -0.36 to -0.18; V with Rb, 2.71 to 2.78; V with Tl, 2.21 to 3.17; Rb with Tl, -0.37 to 0.00.

## Framework F1

Framework F1 was taken from state S1. In its cell of 60 atoms, K, Rb and Tl share sites, which gives 34650 arrangements. With the shared sites taken as alike it has space group Pnma, and 6 symmetry operations map the cell on itself. 3233 distinct ones were relaxed. A lattice cluster expansion proposed most of them, by importance sampling, but every energy is the potential's own.

At 300 K, kT = 0.02585 eV. For F1, the 10 largest terms g exp(−ΔE/kT), with ΔE in eV for the cell of 60 atoms above its lowest ordering, and g the number of arrangements that an ordering stands for:
38.03 × exp(−0.0064/0.02585) = 29.67
36.13 × exp(−0.0194/0.02585) = 17.07
36.69 × exp(−0.0218/0.02585) = 15.8
40.96 × exp(−0.0262/0.02585) = 14.89
43.73 × exp(−0.0280/0.02585) = 14.83
17.1 × exp(−0.0040/0.02585) = 14.64
17.76 × exp(−0.0064/0.02585) = 13.89
47.62 × exp(−0.0320/0.02585) = 13.79
24.23 × exp(−0.0169/0.02585) = 12.59
48.67 × exp(−0.0353/0.02585) = 12.43
The other 3223 orderings add 7484.
Z = 7643, so F = −kT ln Z = -0.2312 eV for the cell, or -3.85 meV/atom. The mean ΔE is 0.0376 eV, so S = ln Z + ⟨ΔE⟩/kT = 8.942 + 1.456 = 10.397 k for the cell, against ln 34650 = 10.453 k for a random arrangement.

At 900 K, kT = 0.07756 eV. For F1, the 10 largest terms g exp(−ΔE/kT), with ΔE in eV for the cell of 60 atoms above its lowest ordering, and g the number of arrangements that an ordering stands for:
38.03 × exp(−0.0064/0.07756) = 35.01
47.62 × exp(−0.0320/0.07756) = 31.5
58.14 × exp(−0.0476/0.07756) = 31.46
51.33 × exp(−0.0383/0.07756) = 31.31
48.67 × exp(−0.0353/0.07756) = 30.88
48.62 × exp(−0.0353/0.07756) = 30.82
43.73 × exp(−0.0280/0.07756) = 30.49
47.36 × exp(−0.0346/0.07756) = 30.31
57.16 × exp(−0.0495/0.07756) = 30.19
46.76 × exp(−0.0347/0.07756) = 29.9
The other 3223 orderings add 2.059e+04.
Z = 2.09e+04, so F = −kT ln Z = -0.7715 eV for the cell, or -12.86 meV/atom. The mean ΔE is 0.0402 eV, so S = ln Z + ⟨ΔE⟩/kT = 9.947 + 0.519 = 10.466 k for the cell, against ln 34650 = 10.453 k for a random arrangement.

The lowest ordering of F1:
P1; a 9.195, b 13.092, c 13.981, α 67.5, β 78.4, γ 73.1
K 0.280 0.415 0.028
K 0.056 0.586 0.305
K 0.614 0.414 0.364
K 0.721 0.588 0.969
Rb 0.227 0.087 0.975
Rb 0.109 0.914 0.358
Rb 0.561 0.087 0.309
Rb 0.775 0.913 0.024
Tl 0.442 0.914 0.692
Tl 0.387 0.587 0.635
Tl 0.893 0.086 0.641
Tl 0.950 0.412 0.698
V 0.060 0.749 0.810
V 0.608 0.254 0.856
V 0.227 0.748 0.976
V 0.442 0.252 0.690
V 0.728 0.746 0.477
V 0.275 0.251 0.524
V 0.894 0.748 0.644
V 0.108 0.253 0.357
V 0.394 0.746 0.143
V 0.941 0.256 0.189
V 0.562 0.746 0.310
V 0.774 0.255 0.023
Cl 0.332 0.664 0.838
Cl 0.787 0.833 0.781
Cl 0.337 0.338 0.826
Cl 0.007 0.665 0.000
Cl 0.027 0.584 0.780
Cl 0.639 0.420 0.887
Cl 0.093 0.915 0.839
Cl 0.113 0.832 0.619
Cl 0.880 0.170 0.886
Cl 0.579 0.087 0.826
Cl 0.552 0.173 0.047
Cl 0.663 0.335 0.665
Cl 0.000 0.662 0.507
Cl 0.456 0.831 0.447
Cl 0.004 0.336 0.495
Cl 0.674 0.665 0.668
Cl 0.696 0.581 0.446
Cl 0.309 0.416 0.553
Cl 0.758 0.913 0.507
Cl 0.783 0.828 0.286
Cl 0.548 0.166 0.553
Cl 0.242 0.086 0.494
Cl 0.223 0.168 0.715
Cl 0.329 0.335 0.334
Cl 0.666 0.661 0.173
Cl 0.122 0.831 0.115
Cl 0.670 0.341 0.160
Cl 0.342 0.663 0.334
Cl 0.359 0.582 0.112
Cl 0.976 0.420 0.222
Cl 0.427 0.912 0.173
Cl 0.450 0.828 0.952
Cl 0.213 0.170 0.218
Cl 0.909 0.090 0.160
Cl 0.885 0.173 0.381
Cl 0.994 0.339 0.999
Rb has 11 or 12 Cl at 3.30–3.99 Å (uncounted ones from 4.01); K has 9 Cl at 3.14–3.52 Å; Tl has 9 or 11 Cl at 3.17–3.95 Å (uncounted ones from 4.00); V has 6 Cl at 2.46–2.48 Å.
Volume 24.67 Å³/atom. Energy +0.2 meV/atom.

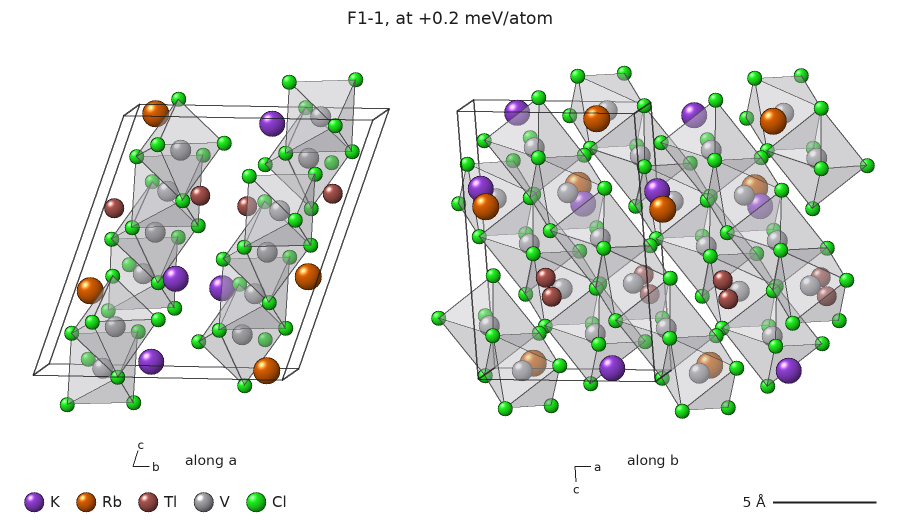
F1-1, at +0.2 meV/atom, seen along a (left) and along b (right), with its conventional cell outlined. Polyhedra are drawn round V, and the bonds of Rb, K and Tl are left out.

The special quasirandom structure of F1, relaxed:
P1; a 9.203, b 13.162, c 13.971, α 67.0, β 78.4, γ 72.8
K 0.223 0.084 0.974
K 0.281 0.414 0.031
K 0.615 0.414 0.364
K 0.722 0.585 0.972
Rb 0.442 0.913 0.691
Rb 0.893 0.088 0.642
Rb 0.950 0.413 0.700
Rb 0.774 0.912 0.025
Tl 0.386 0.588 0.634
Tl 0.110 0.914 0.359
Tl 0.052 0.588 0.302
Tl 0.560 0.087 0.308
V 0.061 0.749 0.810
V 0.606 0.253 0.859
V 0.227 0.748 0.977
V 0.440 0.252 0.691
V 0.728 0.750 0.475
V 0.276 0.252 0.523
V 0.894 0.750 0.643
V 0.110 0.252 0.356
V 0.393 0.747 0.144
V 0.944 0.251 0.191
V 0.559 0.750 0.309
V 0.775 0.251 0.025
Cl 0.332 0.663 0.840
Cl 0.788 0.833 0.781
Cl 0.334 0.336 0.829
Cl 0.008 0.664 0.002
Cl 0.028 0.585 0.781
Cl 0.638 0.418 0.889
Cl 0.092 0.914 0.840
Cl 0.114 0.833 0.618
Cl 0.880 0.167 0.889
Cl 0.573 0.087 0.831
Cl 0.554 0.171 0.051
Cl 0.658 0.336 0.667
Cl 0.000 0.667 0.505
Cl 0.454 0.835 0.446
Cl 0.004 0.337 0.493
Cl 0.675 0.667 0.667
Cl 0.695 0.584 0.446
Cl 0.306 0.417 0.553
Cl 0.758 0.916 0.504
Cl 0.778 0.833 0.284
Cl 0.548 0.169 0.553
Cl 0.247 0.087 0.494
Cl 0.222 0.168 0.716
Cl 0.330 0.335 0.332
Cl 0.665 0.662 0.174
Cl 0.121 0.833 0.113
Cl 0.672 0.337 0.162
Cl 0.341 0.666 0.335
Cl 0.363 0.582 0.113
Cl 0.976 0.417 0.219
Cl 0.421 0.915 0.171
Cl 0.448 0.829 0.952
Cl 0.217 0.167 0.220
Cl 0.913 0.085 0.162
Cl 0.890 0.170 0.382
Cl 0.997 0.333 0.999
Rb has 9 or 11 Cl at 3.20–3.94 Å (uncounted ones from 3.97); K has 9 Cl at 3.18–3.53 Å; Tl has 9 Cl at 3.19–3.51 Å; V has 6 Cl at 2.46–2.48 Å.
Volume 24.68 Å³/atom. Energy +0.8 meV/atom.

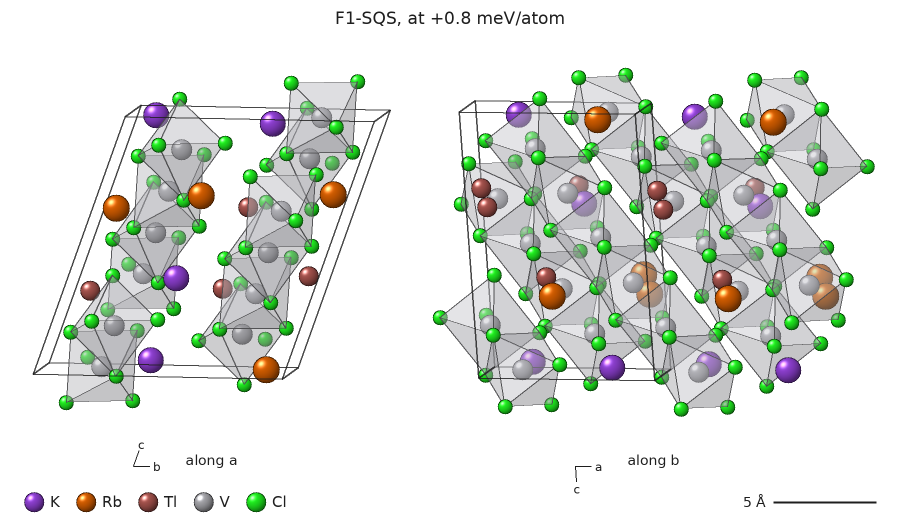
F1-SQS, at +0.8 meV/atom, seen along a (left) and along b (right), with its conventional cell outlined. Polyhedra are drawn round V, and the bonds of Rb, K and Tl are left out.

## Framework F2

Framework F2 was taken from state S32. In its cell of 60 atoms, K, Rb and Tl share sites, which gives 34650 arrangements. With the shared sites taken as alike it has space group P21/m, and 4 symmetry operations map the cell on itself. 1912 distinct ones were relaxed. A lattice cluster expansion proposed most of them, by importance sampling, but every energy is the potential's own.

At 300 K, kT = 0.02585 eV. For F2, the 10 largest terms g exp(−ΔE/kT), with ΔE in eV for the cell of 60 atoms above its lowest ordering, and g the number of arrangements that an ordering stands for:
26.34 × exp(−0.0067/0.02585) = 20.35
49.2 × exp(−0.0259/0.02585) = 18.05
43.94 × exp(−0.0306/0.02585) = 13.45
68.73 × exp(−0.0453/0.02585) = 11.92
70.34 × exp(−0.0477/0.02585) = 11.11
54.56 × exp(−0.0412/0.02585) = 11.1
71.08 × exp(−0.0489/0.02585) = 10.72
70.38 × exp(−0.0491/0.02585) = 10.52
16.71 × exp(−0.0122/0.02585) = 10.43
18.58 × exp(−0.0157/0.02585) = 10.11
The other 1902 orderings add 3316.
Z = 3444, so F = −kT ln Z = -0.2105 eV for the cell, or -3.51 meV/atom. The mean ΔE is 0.0536 eV, so S = ln Z + ⟨ΔE⟩/kT = 8.144 + 2.075 = 10.219 k for the cell, against ln 34650 = 10.453 k for a random arrangement.

At 900 K, kT = 0.07756 eV. For F2, the 10 largest terms g exp(−ΔE/kT), with ΔE in eV for the cell of 60 atoms above its lowest ordering, and g the number of arrangements that an ordering stands for:
98.49 × exp(−0.0716/0.07756) = 39.1
78.83 × exp(−0.0556/0.07756) = 38.48
68.73 × exp(−0.0453/0.07756) = 38.33
70.34 × exp(−0.0477/0.07756) = 38.03
77.92 × exp(−0.0557/0.07756) = 37.98
82.69 × exp(−0.0605/0.07756) = 37.91
71.08 × exp(−0.0489/0.07756) = 37.84
77.89 × exp(−0.0562/0.07756) = 37.76
92.32 × exp(−0.0700/0.07756) = 37.43
70.38 × exp(−0.0491/0.07756) = 37.35
The other 1902 orderings add 1.483e+04.
Z = 1.521e+04, so F = −kT ln Z = -0.7469 eV for the cell, or -12.45 meV/atom. The mean ΔE is 0.0615 eV, so S = ln Z + ⟨ΔE⟩/kT = 9.630 + 0.794 = 10.423 k for the cell, against ln 34650 = 10.453 k for a random arrangement.

The lowest ordering of F2:
P1; a 6.047, b 6.912, c 35.503, α 90.0, β 86.0, γ 89.9
K 0.166 0.168 0.443
K 0.673 0.666 0.386
K 0.218 0.669 0.277
K 0.757 0.164 0.220
Rb 0.712 0.167 0.553
Rb 0.221 0.167 0.780
Rb 0.212 0.667 0.610
Rb 0.719 0.667 0.722
Tl 0.815 0.668 0.055
Tl 0.311 0.169 0.112
Tl 0.257 0.667 0.947
Tl 0.758 0.167 0.891
V 0.038 0.167 0.002
V 0.538 0.168 0.002
V 0.855 0.166 0.332
V 0.355 0.166 0.332
V 0.106 0.668 0.168
V 0.605 0.667 0.168
V 0.966 0.665 0.496
V 0.466 0.665 0.496
V 0.976 0.667 0.836
V 0.476 0.667 0.836
V 0.962 0.166 0.666
V 0.462 0.166 0.666
Cl 0.275 0.414 0.028
Cl 0.728 0.905 0.467
Cl 0.276 0.925 0.030
Cl 0.729 0.417 0.470
Cl 0.764 0.173 0.057
Cl 0.240 0.653 0.441
Cl 0.095 0.426 0.354
Cl 0.617 0.392 0.299
Cl 0.091 0.941 0.365
Cl 0.614 0.906 0.310
Cl 0.581 0.198 0.386
Cl 0.126 0.134 0.277
Cl 0.346 0.920 0.192
Cl 0.868 0.903 0.137
Cl 0.344 0.432 0.198
Cl 0.867 0.415 0.143
Cl 0.834 0.686 0.222
Cl 0.379 0.651 0.113
Cl 0.204 0.915 0.522
Cl 0.800 0.409 0.973
Cl 0.204 0.424 0.525
Cl 0.800 0.921 0.975
Cl 0.692 0.673 0.551
Cl 0.312 0.163 0.947
Cl 0.213 0.911 0.863
Cl 0.737 0.912 0.808
Cl 0.214 0.424 0.864
Cl 0.738 0.421 0.808
Cl 0.702 0.669 0.891
Cl 0.250 0.666 0.780
Cl 0.200 0.412 0.694
Cl 0.723 0.410 0.638
Cl 0.200 0.923 0.694
Cl 0.724 0.921 0.639
Cl 0.688 0.168 0.721
Cl 0.235 0.164 0.611
Rb has 12 Cl at 3.39–3.96 Å; K has 9 Cl at 3.12–3.74 Å; Tl has 9 Cl at 3.21–3.60 Å; V has 6 Cl at 2.46–2.48 Å.
Volume 24.67 Å³/atom. Energy +0.1 meV/atom.

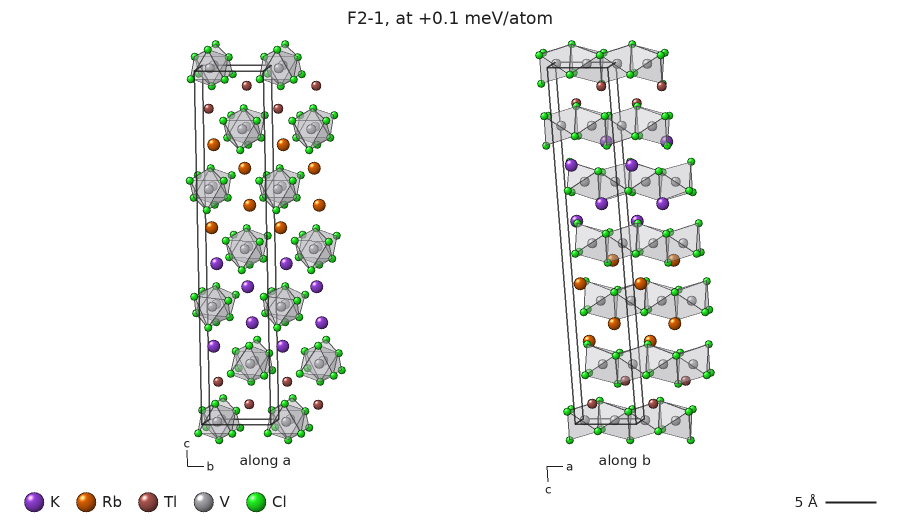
F2-1, at +0.1 meV/atom, seen along a (left) and along b (right), with its conventional cell outlined. Polyhedra are drawn round V, and the bonds of Rb, K and Tl are left out.

The special quasirandom structure of F2, relaxed:
P1; a 6.050, b 6.904, c 35.506, α 90.0, β 85.5, γ 89.9
K 0.592 0.833 0.554
K 0.023 0.833 0.223
K 0.474 0.334 0.280
K 0.864 0.334 0.945
Rb 0.040 0.334 0.612
Rb 0.980 0.834 0.779
Rb 0.223 0.333 0.056
Rb 0.671 0.834 0.113
Tl 0.490 0.334 0.722
Tl 0.250 0.833 0.444
Tl 0.798 0.333 0.389
Tl 0.410 0.833 0.888
V 0.021 0.834 0.999
V 0.520 0.834 0.999
V 0.211 0.834 0.666
V 0.711 0.834 0.667
V 0.253 0.334 0.834
V 0.753 0.334 0.834
V 0.423 0.333 0.499
V 0.923 0.333 0.500
V 0.875 0.334 0.169
V 0.375 0.334 0.169
V 0.624 0.833 0.333
V 0.123 0.833 0.333
Cl 0.282 0.589 0.971
Cl 0.163 0.089 0.527
Cl 0.281 0.077 0.971
Cl 0.162 0.580 0.527
Cl 0.795 0.833 0.944
Cl 0.648 0.335 0.554
Cl 0.474 0.590 0.639
Cl 0.948 0.590 0.695
Cl 0.473 0.077 0.638
Cl 0.947 0.078 0.694
Cl 0.983 0.833 0.611
Cl 0.435 0.835 0.721
Cl 0.516 0.090 0.806
Cl 0.991 0.091 0.862
Cl 0.515 0.578 0.806
Cl 0.990 0.577 0.862
Cl 0.030 0.333 0.779
Cl 0.481 0.334 0.889
Cl 0.685 0.088 0.472
Cl 0.759 0.588 0.027
Cl 0.684 0.578 0.472
Cl 0.758 0.080 0.027
Cl 0.196 0.332 0.444
Cl 0.247 0.834 0.055
Cl 0.137 0.087 0.142
Cl 0.614 0.091 0.197
Cl 0.136 0.579 0.142
Cl 0.613 0.578 0.197
Cl 0.649 0.333 0.114
Cl 0.102 0.334 0.224
Cl 0.885 0.588 0.306
Cl 0.363 0.589 0.361
Cl 0.884 0.076 0.305
Cl 0.362 0.079 0.361
Cl 0.397 0.832 0.278
Cl 0.850 0.834 0.388
Rb has 10 to 12 Cl at 3.26–3.91 Å (uncounted ones from 3.91); K has 9 Cl at 3.12–3.50 Å; Tl has 9 or 11 Cl at 3.18–3.92 Å (uncounted ones from 3.90); V has 6 Cl at 2.46–2.48 Å.
Volume 24.64 Å³/atom. Energy +0.9 meV/atom.

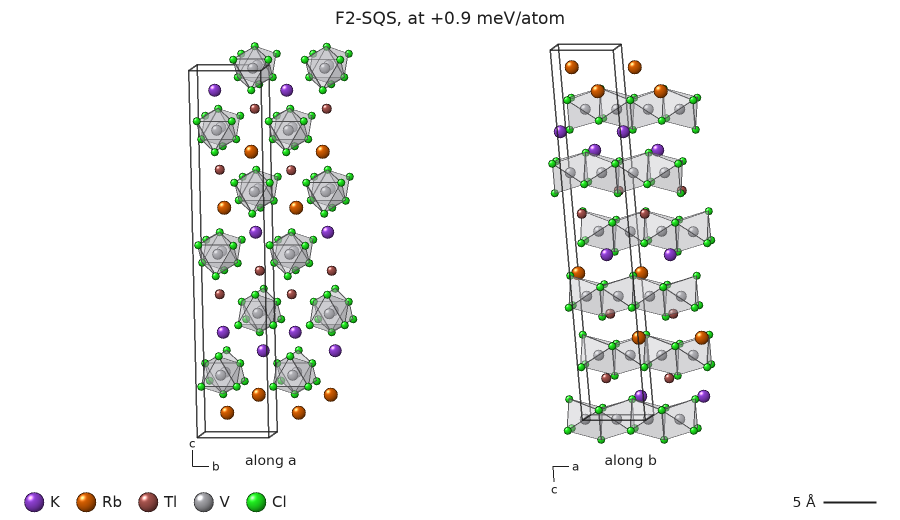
F2-SQS, at +0.9 meV/atom, seen along a (left) and along b (right), with its conventional cell outlined. Polyhedra are drawn round V, and the bonds of Rb, K and Tl are left out.

## Framework F3

Framework F3 was taken from state S533. In its cell of 60 atoms, K, Rb and Tl share sites, which gives 34650 arrangements. With the shared sites taken as alike it has space group P3c1, and 4 symmetry operations map the cell on itself. 1797 distinct ones were relaxed. A lattice cluster expansion proposed most of them, by importance sampling, but every energy is the potential's own.

At 300 K, kT = 0.02585 eV. For F3, the 10 largest terms g exp(−ΔE/kT), with ΔE in eV for the cell of 60 atoms above its lowest ordering, and g the number of arrangements that an ordering stands for:
45.26 × exp(−0.0116/0.02585) = 28.92
60.39 × exp(−0.0239/0.02585) = 23.92
27.89 × exp(−0.0043/0.02585) = 23.6
61.53 × exp(−0.0248/0.02585) = 23.59
70.7 × exp(−0.0311/0.02585) = 21.2
67.47 × exp(−0.0303/0.02585) = 20.9
71.35 × exp(−0.0332/0.02585) = 19.77
140.6 × exp(−0.0524/0.02585) = 18.5
77.96 × exp(−0.0391/0.02585) = 17.21
34.61 × exp(−0.0184/0.02585) = 16.97
The other 1787 orderings add 6842.
Z = 7057, so F = −kT ln Z = -0.2291 eV for the cell, or -3.82 meV/atom. The mean ΔE is 0.0388 eV, so S = ln Z + ⟨ΔE⟩/kT = 8.862 + 1.501 = 10.363 k for the cell, against ln 34650 = 10.453 k for a random arrangement.

At 900 K, kT = 0.07756 eV. For F3, the 10 largest terms g exp(−ΔE/kT), with ΔE in eV for the cell of 60 atoms above its lowest ordering, and g the number of arrangements that an ordering stands for:
140.6 × exp(−0.0524/0.07756) = 71.53
143.4 × exp(−0.0578/0.07756) = 68.06
97.77 × exp(−0.0539/0.07756) = 48.77
100.1 × exp(−0.0558/0.07756) = 48.75
94.83 × exp(−0.0523/0.07756) = 48.34
90 × exp(−0.0483/0.07756) = 48.28
99.48 × exp(−0.0561/0.07756) = 48.26
95.74 × exp(−0.0535/0.07756) = 48.02
87.84 × exp(−0.0469/0.07756) = 48.01
98.48 × exp(−0.0558/0.07756) = 47.96
The other 1787 orderings add 1.972e+04.
Z = 2.025e+04, so F = −kT ln Z = -0.7690 eV for the cell, or -12.82 meV/atom. The mean ΔE is 0.0428 eV, so S = ln Z + ⟨ΔE⟩/kT = 9.916 + 0.551 = 10.467 k for the cell, against ln 34650 = 10.453 k for a random arrangement.

The lowest ordering of F3:
P1; a 11.897, b 12.107, c 13.120, α 115.2, β 116.9, γ 90.0
K 0.666 0.090 0.998
K 0.332 0.340 0.998
K 0.666 0.590 0.998
K 0.332 0.840 0.999
Rb 0.667 0.166 0.667
Rb 0.000 0.917 0.667
Rb 0.667 0.667 0.667
Rb 0.001 0.416 0.668
Tl 0.007 0.999 0.339
Tl 0.333 0.748 0.339
Tl 0.007 0.499 0.340
Tl 0.333 0.249 0.340
V 0.664 0.913 0.327
V 0.334 0.029 0.669
V 0.002 0.926 0.004
V 0.003 0.676 0.005
V 0.664 0.163 0.327
V 0.335 0.279 0.669
V 0.664 0.413 0.327
V 0.335 0.529 0.669
V 0.002 0.426 0.004
V 0.003 0.176 0.004
V 0.664 0.663 0.327
V 0.335 0.779 0.669
Cl 0.499 0.037 0.325
Cl 0.828 0.115 0.493
Cl 0.665 0.963 0.163
Cl 0.497 0.230 0.834
Cl 0.334 0.079 0.504
Cl 0.170 0.154 0.669
Cl 0.170 0.828 0.504
Cl 0.337 0.980 0.834
Cl 0.499 0.905 0.669
Cl 0.827 0.788 0.326
Cl 0.500 0.713 0.163
Cl 0.664 0.864 0.492
Cl 0.168 0.551 0.008
Cl 0.838 0.974 0.839
Cl 0.999 0.626 0.167
Cl 0.839 0.801 0.006
Cl 0.167 0.876 0.168
Cl 0.003 0.225 0.840
Cl 0.499 0.537 0.325
Cl 0.829 0.615 0.492
Cl 0.665 0.463 0.163
Cl 0.498 0.730 0.834
Cl 0.335 0.579 0.504
Cl 0.171 0.654 0.669
Cl 0.170 0.328 0.504
Cl 0.337 0.480 0.834
Cl 0.499 0.405 0.670
Cl 0.828 0.288 0.327
Cl 0.500 0.213 0.163
Cl 0.664 0.365 0.492
Cl 0.168 0.051 0.007
Cl 0.838 0.475 0.839
Cl 0.000 0.126 0.167
Cl 0.839 0.301 0.006
Cl 0.167 0.376 0.168
Cl 0.003 0.725 0.840
Rb has 12 Cl at 3.38–3.96 Å; K has 9 Cl at 3.14–3.48 Å; Tl has 10 Cl at 3.20–3.64 Å; V has 6 Cl at 2.46–2.48 Å.
Volume 24.66 Å³/atom. Energy +0.4 meV/atom.

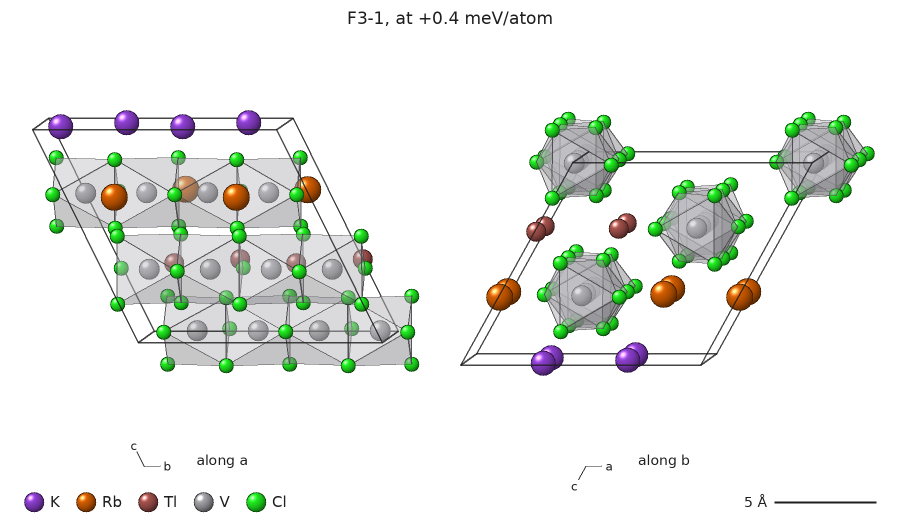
F3-1, at +0.4 meV/atom, seen along a (left) and along b (right), with its conventional cell outlined. Polyhedra are drawn round V, and the bonds of Rb, K and Tl are left out.

The special quasirandom structure of F3, relaxed:
P1; a 11.870, b 12.119, c 13.245, α 116.2, β 116.4, γ 90.6
K 0.330 0.328 0.331
K 0.669 0.744 0.668
K 0.001 0.581 0.334
K 0.331 0.829 0.332
Rb 0.668 0.667 0.000
Rb 0.331 0.415 0.997
Rb 0.668 0.164 0.000
Rb 0.669 0.251 0.673
Tl 0.330 0.913 0.996
Tl 0.003 0.497 0.668
Tl 0.004 0.999 0.670
Tl 0.001 0.081 0.333
V 0.667 0.416 0.336
V 0.332 0.653 0.665
V 0.001 0.066 0.001
V 0.002 0.317 0.003
V 0.666 0.165 0.336
V 0.332 0.403 0.664
V 0.668 0.916 0.337
V 0.332 0.153 0.664
V 0.002 0.567 0.002
V 0.002 0.816 0.001
V 0.668 0.666 0.337
V 0.332 0.903 0.665
Cl 0.831 0.291 0.336
Cl 0.666 0.370 0.499
Cl 0.502 0.209 0.172
Cl 0.334 0.608 0.830
Cl 0.167 0.449 0.501
Cl 0.495 0.528 0.661
Cl 0.334 0.700 0.502
Cl 0.497 0.859 0.830
Cl 0.167 0.776 0.663
Cl 0.504 0.539 0.338
Cl 0.668 0.462 0.173
Cl 0.832 0.621 0.500
Cl 0.839 0.442 0.006
Cl 0.999 0.861 0.835
Cl 0.166 0.524 0.167
Cl 0.167 0.194 0.004
Cl 0.002 0.270 0.167
Cl 0.838 0.610 0.836
Cl 0.833 0.791 0.338
Cl 0.668 0.869 0.502
Cl 0.503 0.711 0.174
Cl 0.333 0.107 0.829
Cl 0.167 0.948 0.502
Cl 0.494 0.028 0.662
Cl 0.333 0.200 0.501
Cl 0.496 0.359 0.829
Cl 0.166 0.275 0.662
Cl 0.503 0.037 0.336
Cl 0.667 0.961 0.172
Cl 0.832 0.121 0.500
Cl 0.837 0.938 0.001
Cl 0.000 0.362 0.838
Cl 0.167 0.021 0.164
Cl 0.167 0.694 0.003
Cl 0.003 0.772 0.166
Cl 0.839 0.111 0.838
Rb has 9 or 11 Cl at 3.20–3.95 Å (uncounted ones from 3.91); K has 9 or 10 Cl at 3.18–3.86 Å (uncounted ones from 3.87); Tl has 9 to 11 Cl at 3.21–3.91 Å (uncounted ones from 3.91); V has 6 Cl at 2.46–2.48 Å.
Volume 24.68 Å³/atom. Energy +1.0 meV/atom.

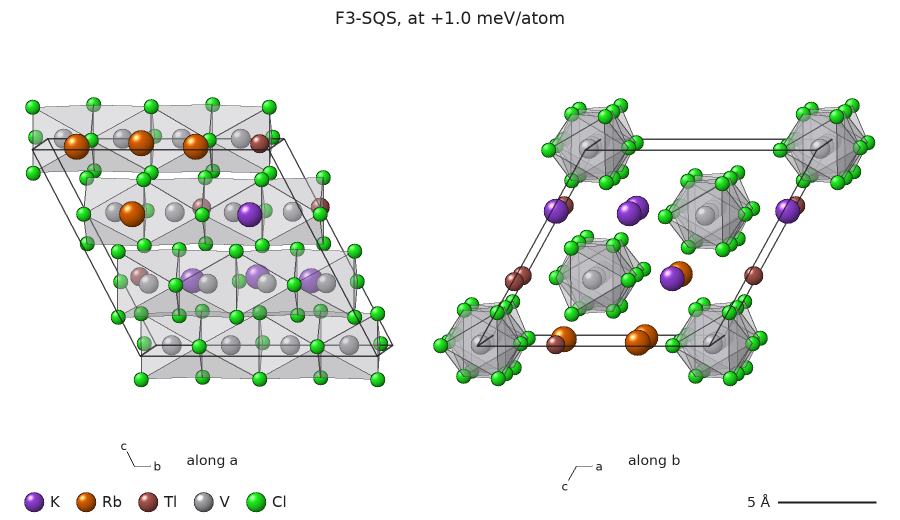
F3-SQS, at +1.0 meV/atom, seen along a (left) and along b (right), with its conventional cell outlined. Polyhedra are drawn round V, and the bonds of Rb, K and Tl are left out.

## Framework F4

Framework F4 was taken from state S1806. In its cell of 60 atoms, K, Rb and Tl share sites, which gives 34650 arrangements. With the shared sites taken as alike it has space group Pm-3m, and 96 symmetry operations map the cell on itself. Symmetry leaves 805 distinct ones, and all were relaxed.

At 300 K, kT = 0.02585 eV. For F4, the 10 largest terms g exp(−ΔE/kT), with ΔE in eV for the cell of 60 atoms above its lowest ordering, and g the number of arrangements that an ordering stands for:
48 × exp(−0.0000/0.02585) = 48
48 × exp(−0.0001/0.02585) = 47.89
48 × exp(−0.0005/0.02585) = 47.01
48 × exp(−0.0008/0.02585) = 46.47
48 × exp(−0.0019/0.02585) = 44.56
48 × exp(−0.0020/0.02585) = 44.36
48 × exp(−0.0031/0.02585) = 42.64
48 × exp(−0.0040/0.02585) = 41.18
48 × exp(−0.0046/0.02585) = 40.14
48 × exp(−0.0047/0.02585) = 40.05
The other 795 orderings add 1.688e+04.
Z = 1.732e+04, so F = −kT ln Z = -0.2523 eV for the cell, or -4.21 meV/atom. The mean ΔE is 0.0168 eV, so S = ln Z + ⟨ΔE⟩/kT = 9.760 + 0.651 = 10.411 k for the cell, against ln 34650 = 10.453 k for a random arrangement.

At 900 K, kT = 0.07756 eV. For F4, the 10 largest terms g exp(−ΔE/kT), with ΔE in eV for the cell of 60 atoms above its lowest ordering, and g the number of arrangements that an ordering stands for:
48 × exp(−0.0000/0.07756) = 48
48 × exp(−0.0001/0.07756) = 47.96
48 × exp(−0.0005/0.07756) = 47.67
48 × exp(−0.0008/0.07756) = 47.48
48 × exp(−0.0019/0.07756) = 46.83
48 × exp(−0.0020/0.07756) = 46.75
48 × exp(−0.0031/0.07756) = 46.14
48 × exp(−0.0040/0.07756) = 45.61
48 × exp(−0.0046/0.07756) = 45.22
48 × exp(−0.0047/0.07756) = 45.19
The other 795 orderings add 2.665e+04.
Z = 2.712e+04, so F = −kT ln Z = -0.7917 eV for the cell, or -13.19 meV/atom. The mean ΔE is 0.0181 eV, so S = ln Z + ⟨ΔE⟩/kT = 10.208 + 0.233 = 10.441 k for the cell, against ln 34650 = 10.453 k for a random arrangement.

The lowest ordering of F4:
P1; a 9.749, b 11.152, c 15.405, α 82.0, β 71.6, γ 64.1
K 0.418 0.501 0.666
K 0.585 0.501 0.333
K 0.833 0.006 0.332
K 0.336 0.996 0.334
Rb 0.666 0.005 0.666
Rb 0.001 0.002 0.000
Rb 0.501 0.002 0.001
Rb 0.085 0.501 0.333
Tl 0.750 0.502 0.002
Tl 0.169 0.999 0.665
Tl 0.918 0.500 0.669
Tl 0.252 0.502 0.998
V 0.709 0.252 0.833
V 0.460 0.751 0.833
V 0.042 0.251 0.168
V 0.626 0.751 0.499
V 0.876 0.251 0.499
V 0.792 0.751 0.168
V 0.209 0.252 0.833
V 0.960 0.751 0.833
V 0.542 0.252 0.168
V 0.127 0.751 0.499
V 0.377 0.251 0.499
V 0.292 0.751 0.168
Cl 0.645 0.246 0.467
Cl 0.584 0.502 0.833
Cl 0.908 0.501 0.174
Cl 0.169 0.001 0.163
Cl 0.445 0.252 0.861
Cl 0.752 0.764 0.333
Cl 0.525 0.754 0.200
Cl 0.743 0.261 0.666
Cl 0.835 0.748 0.000
Cl 0.014 0.238 0.333
Cl 0.000 0.001 0.506
Cl 0.748 0.501 0.492
Cl 0.392 0.753 0.466
Cl 0.499 0.744 0.666
Cl 0.082 0.255 0.000
Cl 0.196 0.751 0.862
Cl 0.777 0.249 0.199
Cl 0.835 0.002 0.832
Cl 0.109 0.255 0.531
Cl 0.084 0.502 0.834
Cl 0.420 0.501 0.175
Cl 0.670 0.002 0.163
Cl 0.975 0.249 0.804
Cl 0.154 0.764 0.334
Cl 0.061 0.745 0.137
Cl 0.333 0.262 0.666
Cl 0.421 0.747 0.000
Cl 0.417 0.238 0.334
Cl 0.497 0.001 0.506
Cl 0.263 0.501 0.491
Cl 0.863 0.746 0.531
Cl 0.094 0.744 0.666
Cl 0.666 0.256 0.000
Cl 0.724 0.751 0.804
Cl 0.304 0.258 0.138
Cl 0.336 0.001 0.832
Rb has 10 or 12 Cl at 3.23–3.84 Å (uncounted ones from 3.90); K has 8 to 10 Cl at 3.11–3.73 Å (uncounted ones from 3.74); Tl has 8 to 12 Cl at 3.18–3.82 Å (uncounted ones from 3.82); V has 6 Cl at 2.47–2.52 Å.
Volume 23.82 Å³/atom. Energy +26.5 meV/atom.

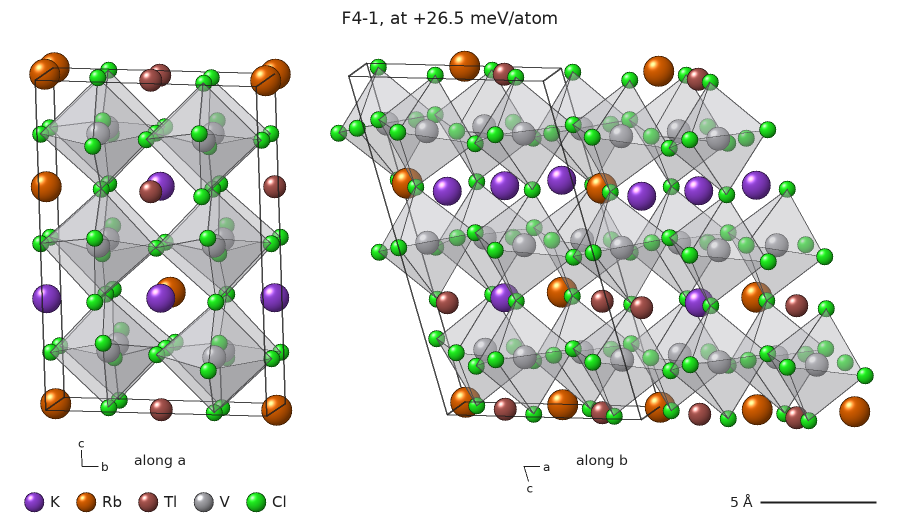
F4-1, at +26.5 meV/atom, seen along a (left) and along b (right), with its conventional cell outlined. Polyhedra are drawn round V, and the bonds of Rb, K and Tl are left out.

The special quasirandom structure of F4, relaxed:
Cm; a 20.079, b 9.743, c 17.726, α 90.0, β 124.5, γ 90.0
K 2a 0.333 0.000 0.666
K 2a 0.082 0.000 0.661
K 2a 0.918 0.000 0.332
K 2a 0.165 0.000 0.332
Rb 2a 0.002 0.500 0.999
Rb 2a 0.250 0.000 0.999
Rb 2a 0.918 0.500 0.334
Rb 2a 0.670 0.000 0.334
Tl 2a 0.500 0.500 0.998
Tl 2a 0.251 0.500 0.000
Tl 2a 0.837 0.000 0.667
Tl 2a 0.085 0.500 0.667
V 4b 0.292 0.249 0.831
V 4b 0.042 0.250 0.832
V 4b 0.960 0.250 0.167
V 4b 0.876 0.250 0.500
V 4b 0.126 0.249 0.500
V 4b 0.709 0.250 0.167
Cl 2a 0.109 0.000 0.466
Cl 4b 0.167 0.250 0.832
Cl 4b 0.837 0.249 0.171
Cl 4b 0.083 0.249 0.163
Cl 2a 0.307 0.000 0.862
Cl 4b 0.787 0.298 0.333
Cl 2a 0.727 0.000 0.196
Cl 4b 0.207 0.199 0.666
Cl 4b 0.128 0.707 0.999
Cl 4b 0.046 0.294 0.333
Cl 4b 0.254 0.247 0.505
Cl 4b 0.999 0.249 0.495
Cl 2a 0.863 0.000 0.468
Cl 4b 0.963 0.201 0.666
Cl 4b 0.375 0.706 0.999
Cl 2a 0.055 0.000 0.862
Cl 2a 0.975 0.000 0.198
Cl 4b 0.416 0.248 0.830
Cl 2a 0.142 0.500 0.531
Cl 2a 0.278 0.500 0.802
Cl 2a 0.694 0.500 0.137
Cl 2a 0.892 0.500 0.533
Cl 2a 0.025 0.500 0.800
Cl 2a 0.945 0.500 0.138
Rb has 12 Cl at 3.20–3.85 Å; K has 8 to 10 Cl at 3.14–3.78 Å (uncounted ones from 3.79); Tl has 9 or 10 Cl at 3.18–3.81 Å (uncounted ones from 3.82); V has 6 Cl at 2.47–2.51 Å.
Volume 23.82 Å³/atom. Energy +26.8 meV/atom.

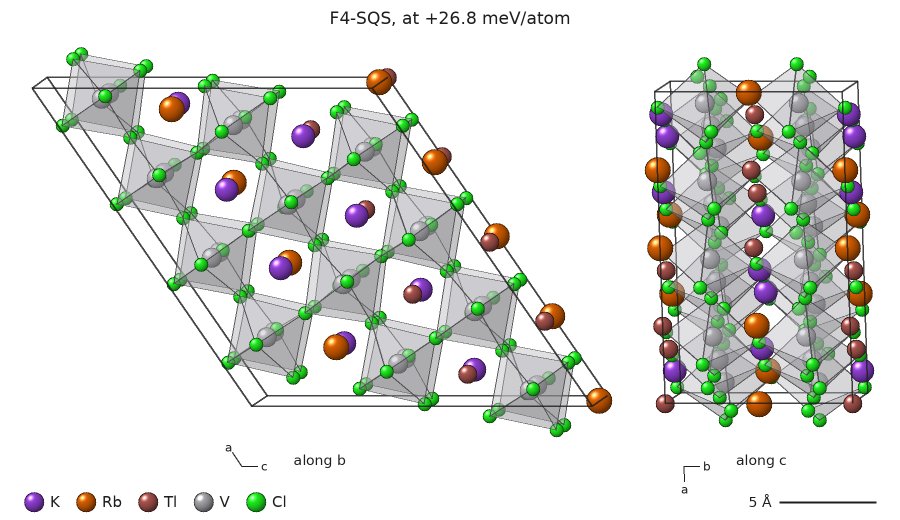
F4-SQS, at +26.8 meV/atom, seen along b (left) and along c (right), with its conventional cell outlined. Polyhedra are drawn round V, and the bonds of Rb, K and Tl are left out.

## Competing phases

275 phases of these elements were relaxed in the same potential. They are known or predicted structures, some with an element swapped. The lowest mixture of them with the composition KRbTlV3Cl9, by shares of the atoms, with formation energies in eV per atom:
0.3333 of KVCl3 (Pnma), -1.7956
0.3333 of TlVCl3 (Pnma), -1.3170
0.3333 of RbVCl3 (C2/m), -1.8226
The mixture's formation energy is -1.6451 and that of the lowest state of KRbTlV3Cl9 is -1.6409 eV per atom, so the crystal lies 4.1 meV/atom above the mixture at 0 K, without zero-point energy. At 0 K in this potential, KRbTlV3Cl9 is unstable against decomposition into KVCl3, TlVCl3 and RbVCl3. A competing phase that the list lacks would raise that height.

Other phases, with the space group that each started in, its formation energy in eV per atom and its height in meV per atom above that mixture's plane, which isn't unique, as the mixture has fewer phases than elements:
VCl2 (P-3m1) -1.497, 0
Tl (P63/mmc) 0.000, 0
RbVCl3 (P63/mmc) -1.823, 0
Tl (Im-3m) 0.000, 0
VCl2 (R-3m) -1.496, 0
Tl (Fm-3m) 0.002, +2
Tl (P63/mmc) 0.003, +3
TlVCl3 (P63/mmc) -1.312, +5
KVCl3 (P63/mmc) -1.787, +8
K2V3Cl8 (C2/m) -1.706, +21
KVCl3 (R-3c) -1.769, +26
K4VCl6 (R-3c) -2.009, +31
Tl2V3Cl8 (C2/m) -1.324, +35
Rb3V2Cl7 (I4/mmm) -1.865, +39
Tl4VCl6 (P4/mnc) -1.130, +40
K3V2Cl7 (I4/mmm) -1.830, +40
Rb2VCl4 (I4/mmm) -1.916, +47
KRb3VCl6 (R-3c) -2.024, +53
K5V3Cl12 (P-62m) -1.842, +58
K6VCl8 (Fm-3m) -2.035, +59
K4VCl6 (P4/mnc) -1.980, +60
Tl5V3Cl12 (P-62m) -1.237, +65
TlCl (Pm-3m) -0.981, +66
KCl (Fm-3m) -2.177, +67
K5TlCl6 (C2/m) -1.971, +74
TlCl (Cmcm) -0.973, +74
K4TlCl5 (I4/m) -1.930, +75
K3TlCl4 (I4/mmm) -1.869, +76
K2TlCl3 (Immm) -1.766, +79
KTlCl2 (P4/mmm) -1.564, +82
K5RbCl6 (C2/m) -2.173, +82
KTlCl2 (Fd-3m) -1.562, +84
K4RbCl5 (C2/m) -2.173, +85
KTl2Cl3 (Immm) -1.362, +85
KTl4Cl5 (Immm) -1.201, +86
KTl3Cl4 (Cmmm) -1.260, +87
KTl5Cl6 (C2/m) -1.160, +87
K3VCl6 (P21/c) -1.917, +88
TlCl (Fm-3m) -0.959, +88
K3RbCl4 (Cmmm) -2.171, +90
K2RbCl3 (P-3m1) -2.172, +94
KCl (P63/mmc) -2.147, +97
RbTl5Cl6 (C2/m) -1.160, +98
K5Rb3Cl8 (R-3m) -2.170, +99
RbTl4Cl5 (Immm) -1.200, +100
KV2Cl6 (P-31m) -1.628, +101
RbTl3Cl4 (Cmmm) -1.259, +104
K3VCl6 (P21/c) -1.899, +106
KRbCl2 (R-3m) -2.171, +107
Rb4VCl6 (P4/mnc) -1.982, +107
RbTl2Cl3 (Immm) -1.361, +108
RbV4Cl11 (Pmma) -1.562, +111
Rb3VCl6 (P21/c) -1.934, +112
Tl3VCl6 (P21/c) -1.172, +115
RbTlCl2 (P4/mmm) -1.564, +115
RbV2Cl6 (P-31m) -1.628, +116
TlV2Cl6 (P-31m) -1.347, +116
KCl (Pm-3m) -2.127, +117
KRb2Cl3 (P-3m1) -2.169, +120
RbTlCl2 (Fd-3m) -1.559, +120
Tl3V2Cl9 (P63/mmc) -1.267, +122
Rb6VCl8 (Fm-3m) -2.024, +124
Rb3V2Cl9 (P63/mmc) -1.806, +125
KRb3Cl4 (Cmmm) -2.168, +127
Rb2TlCl3 (Immm) -1.763, +127
KRb4Cl5 (R-3m) -2.169, +129
Rb3TlCl4 (I4/mmm) -1.865, +130
KRb5Cl6 (C2/m) -2.169, +132
Tl4VCl7 (C2/m) -1.114, +133
Rb4TlCl5 (I4/m) -1.926, +133
K3V2Cl9 (P63/mmc) -1.768, +135
Rb5TlCl6 (C2/m) -1.966, +135
Rb3VCl6 (P21/c) -1.907, +139
RbCl (Fm-3m) -2.170, +142
K3Rb2Cl5 (C2/m) -2.128, +143
Tl6V3Cl14 (P3) -1.171, +143
Rb2Tl3Cl5 (C2/m) -1.409, +144
KRbCl2 (P4/mmm) -2.132, +146
K3TlCl4 (Pmmn) -1.792, +153
K6V3Cl14 (P3) -1.784, +155
RbCl (Pm-3m) -2.151, +160
KTl11 (P6/mmm) -0.022, +177
KTl12 (I4/mmm) -0.004, +180
Rb2VCl5 (Fmm2) -1.796, +183
RbTl12 (I4/mmm) -0.011, +183
V3Cl8 (P-3m1) -1.417, +189
RbTl11 (P6/mmm) -0.020, +191
KTl8 (I4/mmm) -0.048, +217
K3Tl4Cl8 (C2/m) -1.361, +235
VCl3 (R-3) -1.407, +239
VCl3 (C2/m) -1.407, +240
RbTl8 (I4/mmm) -0.034, +247
VCl3 (P3212) -1.393, +253
Tl5V2Cl12 (P-1) -1.101, +253
Rb3Tl4Cl8 (C2/m) -1.361, +262
Rb5V2Cl12 (C2/m) -1.753, +267
KTl7 (Fm-3m) -0.019, +280
Tl2VCl6 (P21/c) -1.137, +293
RbTl7 (Immm) -0.018, +298
Tl5Cl6 (C2/m) -0.845, +298
V (Im-3m) 0.000, +300
Rb2VCl6 (I4/mmm) -1.688, +304
Rb2VCl6 (Fm-3m) -1.687, +305
Rb2Tl2Cl5 (Ima2) -1.420, +306
K2VCl6 (P4/mnc) -1.651, +311
K2VCl6 (Fm-3m) -1.650, +312
Rb3VCl7 (P4/mbm) -1.735, +314
K6Cl5 (C2/m) -1.934, +323
KTl2Cl4 (C2/m) -1.214, +325
KTl5 (Cmmm) -0.064, +334
Tl2Cl3 (Pnma) -0.914, +342
K3TlCl6 (P21/c) -1.630, +345
K3TlCl6 (P21/c) -1.616, +359
KTl3Cl6 (P21/c) -1.133, +363
Rb3TlCl6 (P21/c) -1.652, +363
KTlCl3 (C2/c) -1.364, +371
RbTl5 (C2/m) -0.047, +375
RbTl3Cl6 (P21/c) -1.132, +377
RbTlCl3 (C2/c) -1.381, +381
K3Tl13 (Amm2) -0.056, +392
Rb6Cl5 (C2/m) -1.930, +401
K3Rb2Cl4 (C2/m) -1.887, +404
K2Rb3Cl4 (C2/m) -1.891, +415
KRb2TlCl6 (Fm-3m) -1.586, +416
KTl4 (I4/mmm) -0.058, +421
RbTlCl3 (Fm-3m) -1.337, +425
K3Tl11 (Immm) -0.087, +426
K6Tl3Cl14 (P3) -1.473, +426
K4Cl3 (R-3m) -1.837, +429
KRb4Cl4 (C2/m) -1.888, +432
RbTl4 (I4/mmm) -0.072, +433
Rb3Tl13 (Amm2) -0.039, +435
K2Tl7 (P-3m1) -0.091, +441
TlV2Cl8 (C2/m) -1.136, +442
K3TlCl6 (Fm-3m) -1.532, +443
Rb6Tl3Cl14 (P3) -1.483, +452
Rb3TlCl6 (Fm-3m) -1.562, +453
KTlCl3 (Fm-3m) -1.281, +455
Rb3Tl11 (Immm) -0.081, +461
Rb2Tl7 (P-3m1) -0.089, +472
KTl3 (Cmcm) -0.114, +484
Rb3Tl2Cl9 (R-3c) -1.394, +494
Tl5Cl9 (R-3c) -0.852, +495
KRbTl6 (Amm2) -0.109, +506
Rb4Cl3 (R-3m) -1.833, +509
KTl3 (P63/mmc) -0.087, +511
K3Tl2Cl9 (R-3c) -1.348, +511
KTl3 (Fm-3m) -0.076, +522
KTl3 (I4/mmm) -0.076, +522
RbTl3 (Cmcm) -0.108, +524
V (Fm-3m) 0.234, +535
KTlCl4 (I41/a) -1.245, +550
RbTl3 (P63/mmc) -0.072, +560
KTlCl4 (Pnna) -1.235, +561
KTlCl4 (P21/c) -1.234, +561
TlCl2 (I41/a) -0.834, +562
V (P63/mmc) 0.262, +563
RbTlCl4 (I41/a) -1.254, +564
TlCl2 (Pnna) -0.825, +572
K3Tl7 (Cmcm) -0.137, +581
K3Tl8 (C2/m) -0.065, +587
RbTlCl4 (Pnma) -1.227, +591
K2Tl5 (C2/m) -0.089, +595
K2RbTl7 (Cmcm) -0.131, +600
K49Tl108 (Pm-3) -0.145, +602
VCl4 (P2/m) -1.116, +620
VCl4 (P-1) -1.114, +622
RbTl3 (I-4m2) -0.003, +629
RbTl3Cl8 (P-3m1) -0.967, +640
Tl2VCl8 (C2/c) -0.909, +642
KTl2 (Imma) -0.154, +644
VCl4 (P2/c) -1.080, +656
VCl4 (P2/c) -1.065, +671
Rb2Tl5 (C2/c) -0.049, +674
KRbTl4 (Imm2) -0.142, +678
K3RbTl8 (P3m1) -0.127, +682
RbTl2 (Imma) -0.135, +708
Tl3Cl7 (Pna21) -0.758, +709
K5Tl9 (P-62m) -0.139, +715
KVCl6 (C2/m) -1.190, +718
RbVCl6 (C2/m) -1.203, +721
RbTl2 (P63/mmc) -0.113, +730
Rb5Tl9 (P-62m) -0.140, +763
KV2Cl11 (P-1) -1.089, +771
KCl2 (C2/m) -1.421, +773
K8Tl11 (R-3c) -0.155, +852
K2Tl3 (I4/mmm) -0.080, +878
TlCl3 (C2/m) -0.693, +878
TlCl3 (P-1) -0.693, +878
VCl5 (P-1) -0.900, +896
VCl5 (P21/c) -0.898, +898
VCl5 (C2/m) -0.897, +898
Rb8Tl11 (R-3c) -0.151, +913
Rb2Tl3 (I4/mmm) -0.096, +915
VCl5 (P63/mmc) -0.875, +921
K3Tl4 (R-3m) -0.060, +966
K6Tl7 (R-3m) -0.077, +1027
KTl (Cmce) -0.144, +1052
KTl (Cmcm) -0.114, +1082
KTl (P63/mmc) -0.104, +1093
KTl (Fd-3m) -0.098, +1098
K3Cl8 (P-1) -1.069, +1107
KCl3 (Pnma) -1.058, +1111
RbCl3 (Pnma) -1.077, +1126
RbTl (Cmce) -0.134, +1130
TlCl4 (C2/m) -0.526, +1150
RbTl (Cmcm) -0.100, +1164
KRbCl6 (P-1) -1.020, +1166
RbTl (P63/mmc) -0.078, +1186
KCl3 (R-3m) -0.968, +1201
RbTl (Fd-3m) -0.049, +1215
K5Tl4 (R-3m) -0.078, +1252
K10Tl7 (P21/c) -0.122, +1286
TlCl5 (Pm) -0.404, +1342
Rb5Tl4 (R-3m) -0.057, +1347
RbCl4 (P1) -0.823, +1358
KCl5 (Cm) -0.673, +1471
RbCl5 (Cm) -0.682, +1485
K2Tl (C2221) -0.055, +1540
Rb2Cl13 (P-1) -0.437, +1715
RbCl8 (Cm) -0.369, +1774
K3Tl (Fm-3m) 0.018, +1813
K13Tl2 (P-1) -0.005, +2069
Cl2 (Cmce) 0.000, +2095
Cl2 (P42/ncm) 0.080, +2175
K (Fm-3m) 0.000, +2393
K (R-3m) 0.001, +2394
K (P63/mmc) 0.001, +2394
K (Im-3m) 0.003, +2396
Rb (Fm-3m) 0.000, +2528
Rb (I4/mmm) 0.000, +2528
Rb (Im-3m) 0.001, +2529
Rb (P-1) 0.001, +2529

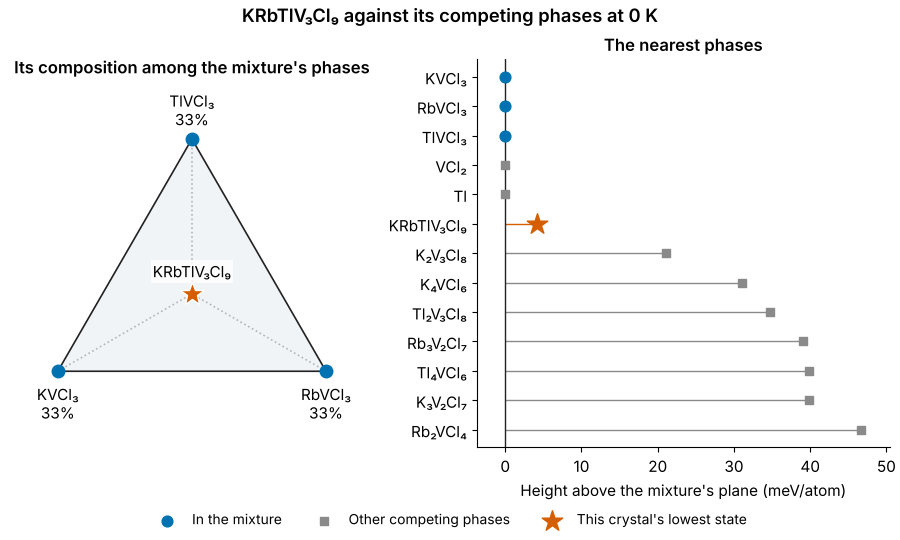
At 0 K the lowest state of KRbTlV3Cl9 lies 4.1 meV/atom above the lowest mixture of the competing phases that were tried, which by shares of the atoms is 33% KVCl3, 33% RbVCl3 and 33% TlVCl3. On the right, the lowest form of each nearby phase is set against a plane through the mixture's energies. With fewer phases than elements that plane isn't unique, so the other phases' heights depend on its choice.

## The polymorphs against temperature

A polymorph is one ordered structure, or one framework with all its orderings, and states of nearly the same structure count as one. Its free energy is its static energy, with the free energy of its own orderings if it has any, plus harmonic vibrations, which for a framework are interpolated between those of up to three orderings. The symmetry copies of a framework's lowest ordering don't count as entropy in it. Polymorphs don't mix: at each temperature the crystal takes the one of lowest free energy. The harmonic estimate flatters floppy frameworks, above all when hot, and knows nothing of melting. Orderings are worked out for only a few frameworks at most, so any other polymorph has no entropy of mixing, and its free energy is an upper bound.

The polymorphs in order of free energy at 300 K, with the space group (at a tolerance of its own, so it can differ from the other tables') and the volume in Å³/atom of the lowest state, and the energy in meV per atom above the products: static, and then the free energy at 100, 300, 600 and 900 K:
F2, P1, 24.67: +4.2; +1.5, -3.8, -8.7, -13.6 (orderings of one framework)
F1, P1, 24.67: +4.3; +1.5, -3.5, -7.9, -12.2 (orderings of one framework)
F3, Cc, 24.66: +4.6; +1.8, -3.5, -8.2, -12.9 (orderings of one framework)
S1264, P1, 24.63: +6.0; +3.5, +0.2, -1.6, -3.3 (its lowest state is S1226)
S1289, P1, 23.78: +8.9; +7.0, +4.9, +5.0, +5.2 (its lowest state is S1288; vibrations borrowed from the most alike state)
S1339, P1, 24.48: +11.6; +9.2, +6.5, +5.8, +5.0
S1386, P1, 23.50: +20.5; +18.6, +16.5, +16.6, +16.8 (vibrations borrowed from the most alike state)
F4, Cm, 23.82: +30.7; +26.3, +20.5, +14.5, +8.4 (orderings of one framework)
S1536, Cm, 23.82: +29.5; +27.6, +25.5, +25.7, +25.8 (vibrations borrowed from the most alike state)

Would KRbTlV3Cl9 split into other compounds? At each temperature in K, its lowest polymorph, that polymorph's free energy in meV per atom above the products', so that it splits where this is positive, and the reaction:
0 (static): S1, +4.1; KRbTlV3Cl9 → KVCl3 + TlVCl3 + RbVCl3
100: F1, +1.5; KRbTlV3Cl9 → KVCl3 + TlVCl3 + RbVCl3
200: F2, -1.7; KRbTlV3Cl9 → KVCl3 + RbVCl3 + TlVCl3
300: F2, -3.8; KRbTlV3Cl9 → RbVCl3 + TlVCl3 + KVCl3
450: F2, -6.3; KRbTlV3Cl9 → RbVCl3 + TlVCl3 + KVCl3
600: F2, -8.7; KRbTlV3Cl9 → RbVCl3 + TlVCl3 + KVCl3
750: F2, -11.2; KRbTlV3Cl9 → RbVCl3 + TlVCl3 + KVCl3
900: F2, -13.6; KRbTlV3Cl9 → RbVCl3 + TlVCl3 + KVCl3

In this potential, at 100, 200 and 300 K KRbTlV3Cl9 is within 5 meV/atom of KVCl3, RbVCl3 and TlVCl3, which is taken as too close to call; at 450, 600, 750 and 900 K it would not split into KVCl3, RbVCl3 and TlVCl3. The products are the lowest mixture of the competing phases at each temperature, as ordered harmonic solids or ideal gases at 1 bar. There are no liquids, so a temperature at which a gas appears is rough. They form no solid solutions, which flatters a hot crystal. Nothing here says how fast it would split. Among the products at 0 K, KVCl3, TlVCl3 and RbVCl3 came from a known structure with an element swapped.

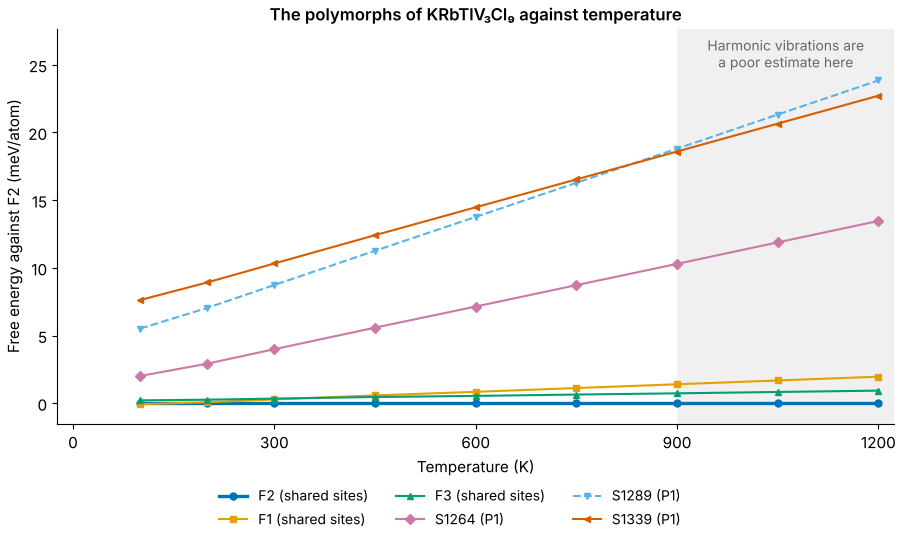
The free energies of the 6 polymorphs that come nearest to the lowest at some temperature up to 900 K, each with harmonic vibrations and any orderings of its own. The lowest is F1 at 100 K and F2 from 200 to 900 K. The next is F1 at 300 K, 0.3 meV/atom higher, and F3 at 900 K, 0.7 meV/atom higher. Dashed lines are rough: S1289 has a like state's vibrations.

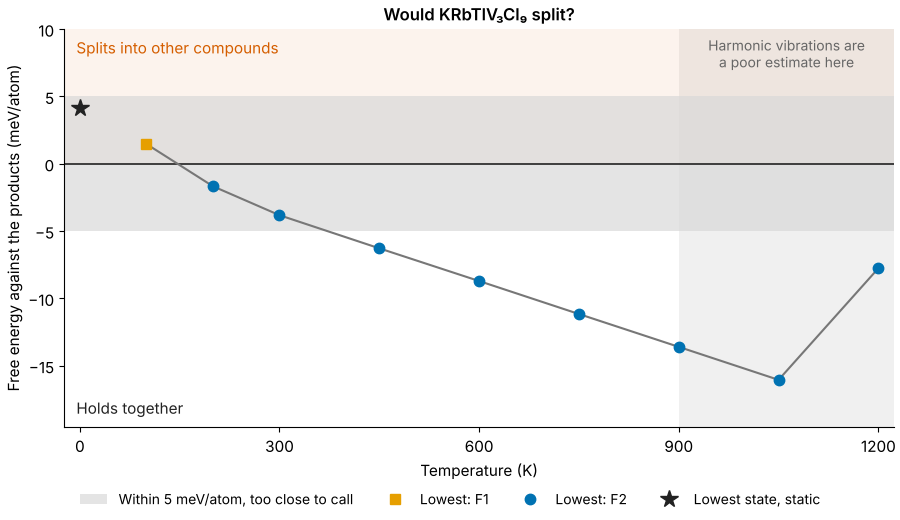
The free energy of the lowest polymorph against the lowest products at each temperature, in the learned potential with harmonic vibrations on both sides. It lies at -3.8 meV/atom at 300 K and -13.6 at 900 K. The products are KVCl3, RbVCl3 and TlVCl3 at 300 K, and the same at 900 K. By 1200 K they are KVCl3, RbVCl3, VCl2 and TlCl gas. They form no solid solutions, and nothing is allowed to melt.
